# The melt: density, structure, diffusion, conductivity and viscosity: KRbTlP3O9, polymorph F1

The nominal charges in KRbTlP3O9 are K +1, Rb +1, Tl +1, P +5 and O -2.

Classical molecular dynamics of the melt in a learned interatomic potential, with diffusion from mean squared displacements and viscosity from the Green–Kubo relation. A melt has no memory of a polymorph, so this holds for the composition. The box holds 480 atoms for 82 ps, so the melt cannot part into two liquids or lose a gas as a real one might, and diffusion in so small a box is somewhat too slow. The nuclei are classical, and the potential has no explicit electrons.

A box of 480 atoms was melted at 1760 K and drawn out into a cube. Copies were run at 1.05, 1.2 and 1.35 times 1010 K, a working value that was set from the runs on polymorph F1 and is not a melting point. Each settled for 12 ps and was measured for 20 ps at zero pressure, and then ran for 50 ps at its mean volume with a weak thermostat. The time step was 2 fs.

A run is left out if it swelled to over 2.5 times the volume of the crystal at rest, as when something boils off, or if its volume drifted steadily by over 6% from the first three tenths of the measured stretch to the last three. So is any run hotter than one that swelled.

| T (K) | Volume over the crystal's | Drift (%) | Kept |
| --- | --- | --- | --- |
| 1060 | 1.28 ± 0.02 | 3.4 | yes |
| 1210 | 1.38 ± 0.02 | -2.5 | yes |
| 1360 | 1.37 ± 0.01 | -2.5 | yes |

At 1060 K the volume still changed by over 3%, so the values there are rough.

## Density and heat capacity

The enthalpy is measured from the crystal at rest, whose volume is 15.63 Å³ per atom. Errors are from five blocks, and are doubled, since a melt's blocks are correlated. The density is 1.66054 × 37.724/V, where 37.724 is the mean atomic mass.

| T set (K) | T found (K) | Enthalpy (meV/atom) | V (Å³/atom) | Density (g/cm³) |
| --- | --- | --- | --- | --- |
| 1060 | 1064 | 360.4 ± 5.2 | 20.02 ± 0.34 | 3.128 ± 0.053 |
| 1210 | 1210 | 412.8 ± 3.8 | 21.55 ± 0.31 | 2.907 ± 0.042 |
| 1360 | 1366 | 454.5 ± 3.4 | 21.48 ± 0.23 | 2.916 ± 0.031 |

A melt that is still settling, or boiling, shows a drift. These are successive tenths of each measured stretch, as the enthalpy and V.

| Tenth | 1060 K | 1210 K | 1360 K |
| --- | --- | --- | --- |
| 1 | 365.4, 19.95 | 422.4, 21.92 | 456.3, 21.65 |
| 2 | 363.2, 19.56 | 416.6, 22.09 | 464.2, 21.67 |
| 3 | 363.2, 19.50 | 413.4, 21.73 | 455.6, 21.75 |
| 4 | 361.2, 19.92 | 410.5, 21.75 | 450.0, 21.62 |
| 5 | 350.6, 19.73 | 411.4, 21.16 | 459.9, 21.58 |
| 6 | 350.5, 19.88 | 405.3, 21.25 | 452.6, 21.73 |
| 7 | 363.1, 20.67 | 412.3, 21.48 | 458.2, 21.42 |
| 8 | 366.5, 20.44 | 415.4, 21.71 | 446.0, 21.16 |
| 9 | 356.9, 20.56 | 418.3, 21.35 | 452.4, 21.45 |
| 10 | 363.5, 20.03 | 402.9, 21.03 | 449.7, 20.81 |

A straight line's slope is Σ (T − T̄) y / Σ (T − T̄)², with the temperatures found, and its error is from the points' errors or their scatter, whichever is larger. With y = ln V the expansion is 10.49/45619 = 230 ± 150 × 10⁻⁶/K, and with y the enthalpy the heat capacity is 14186/45619 = 0.3110 meV/K per atom, or 3.61 ± 0.31 k.

## Structure

g(r) is the density of one element's atoms at a distance r from another's, over their mean density. It was gathered in steps of 0.05 Å, and is printed in steps of 0.1 Å from the first that isn't empty.

At 1060 K:

| r (Å) | K–K | K–Tl | K–Rb | K–P | K–O | Tl–Tl | Tl–Rb | Tl–P | Tl–O | Rb–Rb | Rb–P | Rb–O | P–P | P–O | O–O |
| --- | --- | --- | --- | --- | --- | --- | --- | --- | --- | --- | --- | --- | --- | --- | --- |
| 1.35 | 0 | 0 | 0 | 0 | 0 | 0 | 0 | 0 | 0 | 0 | 0 | 0 | 0 | 0.36 | 0 |
| 1.45 | 0 | 0 | 0 | 0 | 0 | 0 | 0 | 0 | 0 | 0 | 0 | 0 | 0 | 14.60 | 0 |
| 1.55 | 0 | 0 | 0 | 0 | 0 | 0 | 0 | 0 | 0 | 0 | 0 | 0 | 0 | 16.60 | 0 |
| 1.65 | 0 | 0 | 0 | 0 | 0 | 0 | 0 | 0 | 0 | 0 | 0 | 0 | 0 | 9.52 | 0 |
| 1.75 | 0 | 0 | 0 | 0 | 0 | 0 | 0 | 0 | 0 | 0 | 0 | 0 | 0 | 2.54 | 0 |
| 1.85 | 0 | 0 | 0 | 0 | 0 | 0 | 0 | 0 | 0 | 0 | 0 | 0 | 0 | 0.32 | 0 |
| 1.95 | 0 | 0 | 0 | 0 | 0 | 0 | 0 | 0 | 0 | 0 | 0 | 0 | 0 | 0.04 | 0 |
| 2.05 | 0 | 0 | 0 | 0 | 0 | 0 | 0 | 0 | 0.01 | 0 | 0 | 0 | 0 | 0.01 | 0 |
| 2.15 | 0 | 0 | 0 | 0 | 0.02 | 0 | 0 | 0 | 0.11 | 0 | 0 | 0 | 0 | 0 | 0.05 |
| 2.25 | 0 | 0 | 0 | 0 | 0.18 | 0 | 0 | 0 | 0.45 | 0 | 0 | 0.01 | 0.05 | 0 | 0.37 |
| 2.35 | 0 | 0 | 0 | 0 | 0.69 | 0 | 0 | 0 | 0.92 | 0 | 0 | 0.11 | 0.40 | 0 | 1.74 |
| 2.45 | 0 | 0 | 0 | 0 | 1.44 | 0 | 0 | 0 | 1.43 | 0 | 0 | 0.40 | 0.33 | 0 | 4.56 |
| 2.55 | 0 | 0 | 0 | 0 | 2.05 | 0 | 0 | 0 | 1.65 | 0 | 0 | 0.98 | 0.09 | 0.01 | 5.70 |
| 2.65 | 0 | 0 | 0 | 0 | 2.34 | 0 | 0 | 0 | 1.71 | 0 | 0 | 1.57 | 0.20 | 0.01 | 3.27 |
| 2.75 | 0.03 | 0 | 0.01 | 0.03 | 2.18 | 0 | 0 | 0.02 | 1.60 | 0 | 0 | 2.01 | 1.18 | 0.04 | 1.00 |
| 2.85 | 0.03 | 0.02 | 0.01 | 0.06 | 2.00 | 0 | 0 | 0.09 | 1.50 | 0 | 0 | 2.15 | 3.71 | 0.13 | 0.37 |
| 2.95 | 0.07 | 0.04 | 0.01 | 0.24 | 1.79 | 0.04 | 0.01 | 0.20 | 1.41 | 0.03 | 0.04 | 2.03 | 5.40 | 0.27 | 0.35 |
| 3.05 | 0.08 | 0.11 | 0.07 | 0.53 | 1.48 | 0.22 | 0.03 | 0.48 | 1.33 | 0 | 0.17 | 1.83 | 4.18 | 0.48 | 0.43 |
| 3.15 | 0.16 | 0.16 | 0.10 | 0.94 | 1.31 | 0.37 | 0.07 | 0.86 | 1.21 | 0.08 | 0.40 | 1.64 | 1.81 | 0.73 | 0.50 |
| 3.25 | 0.35 | 0.32 | 0.22 | 1.35 | 1.14 | 0.50 | 0.19 | 1.22 | 1.18 | 0.14 | 0.76 | 1.43 | 0.42 | 0.93 | 0.54 |
| 3.35 | 0.58 | 0.54 | 0.32 | 1.85 | 1.07 | 0.65 | 0.39 | 1.60 | 1.01 | 0.38 | 1.22 | 1.22 | 0.05 | 1.12 | 0.59 |
| 3.45 | 0.70 | 0.81 | 0.47 | 2.28 | 0.95 | 1.05 | 0.60 | 2.03 | 0.99 | 0.38 | 1.77 | 1.13 | 0.01 | 1.19 | 0.62 |
| 3.55 | 0.85 | 0.92 | 0.64 | 2.65 | 0.95 | 1.17 | 0.73 | 2.32 | 0.94 | 0.54 | 2.17 | 1.06 | 0.01 | 1.13 | 0.61 |
| 3.65 | 1.10 | 1.25 | 0.83 | 2.69 | 0.84 | 1.32 | 0.88 | 2.47 | 1.01 | 0.54 | 2.47 | 1.00 | 0.03 | 1.09 | 0.64 |
| 3.75 | 1.44 | 1.21 | 0.83 | 2.82 | 0.93 | 1.09 | 1.10 | 2.49 | 1.00 | 0.72 | 2.68 | 0.93 | 0.05 | 1.11 | 0.65 |
| 3.85 | 1.42 | 1.31 | 1.10 | 2.81 | 0.90 | 1.51 | 1.20 | 2.42 | 0.99 | 1.02 | 2.71 | 0.95 | 0.08 | 1.22 | 0.67 |
| 3.95 | 1.38 | 1.52 | 1.26 | 2.50 | 0.94 | 1.33 | 1.27 | 2.12 | 0.99 | 1.08 | 2.73 | 0.92 | 0.13 | 1.40 | 0.68 |
| 4.05 | 1.38 | 1.44 | 1.35 | 2.15 | 0.96 | 1.53 | 1.37 | 1.82 | 1.01 | 1.19 | 2.54 | 0.97 | 0.22 | 1.31 | 0.71 |
| 4.15 | 1.48 | 1.57 | 1.50 | 1.74 | 0.98 | 1.44 | 1.45 | 1.59 | 1.01 | 1.27 | 2.25 | 0.94 | 0.28 | 0.92 | 0.75 |
| 4.25 | 1.79 | 1.56 | 1.45 | 1.42 | 1.06 | 1.49 | 1.39 | 1.41 | 1.02 | 1.53 | 1.77 | 0.95 | 0.35 | 0.62 | 0.82 |
| 4.35 | 1.70 | 1.43 | 1.42 | 1.24 | 1.06 | 1.50 | 1.54 | 1.28 | 1.01 | 1.55 | 1.57 | 1.00 | 0.43 | 0.53 | 0.90 |
| 4.45 | 1.54 | 1.48 | 1.37 | 1.04 | 1.14 | 1.33 | 1.34 | 1.14 | 1.07 | 1.52 | 1.28 | 1.02 | 0.51 | 0.54 | 1.02 |
| 4.55 | 1.55 | 1.48 | 1.50 | 0.95 | 1.16 | 1.26 | 1.46 | 1.03 | 1.09 | 1.45 | 1.20 | 1.06 | 0.61 | 0.57 | 1.14 |
| 4.65 | 1.31 | 1.27 | 1.31 | 0.89 | 1.25 | 1.28 | 1.36 | 0.96 | 1.20 | 1.53 | 1.03 | 1.11 | 0.65 | 0.62 | 1.23 |
| 4.75 | 1.13 | 1.15 | 1.22 | 0.80 | 1.31 | 1.24 | 1.31 | 0.90 | 1.24 | 1.32 | 0.90 | 1.16 | 0.69 | 0.66 | 1.23 |
| 4.85 | 1.33 | 1.09 | 1.06 | 0.76 | 1.36 | 1.12 | 1.06 | 0.89 | 1.24 | 1.33 | 0.85 | 1.27 | 0.79 | 0.70 | 1.15 |
| 4.95 | 1.12 | 1.11 | 1.10 | 0.71 | 1.37 | 0.93 | 1.22 | 0.77 | 1.21 | 1.38 | 0.83 | 1.30 | 0.77 | 0.73 | 1.02 |
| 5.05 | 1.08 | 1.00 | 1.10 | 0.71 | 1.32 | 1.09 | 1.15 | 0.77 | 1.17 | 1.21 | 0.76 | 1.33 | 0.81 | 0.74 | 0.91 |
| 5.15 | 0.88 | 0.93 | 0.93 | 0.79 | 1.23 | 0.92 | 1.01 | 0.78 | 1.12 | 1.12 | 0.73 | 1.31 | 0.83 | 0.78 | 0.85 |
| 5.25 | 0.95 | 0.91 | 0.96 | 0.76 | 1.12 | 0.95 | 0.98 | 0.75 | 1.06 | 1.05 | 0.73 | 1.22 | 0.86 | 0.82 | 0.82 |
| 5.35 | 0.87 | 0.87 | 0.89 | 0.79 | 1.02 | 0.87 | 0.88 | 0.78 | 1.02 | 0.96 | 0.73 | 1.10 | 0.97 | 0.85 | 0.84 |
| 5.45 | 0.79 | 0.86 | 0.89 | 0.84 | 0.96 | 0.79 | 0.88 | 0.81 | 0.96 | 0.95 | 0.75 | 1.05 | 0.90 | 0.90 | 0.86 |
| 5.55 | 0.83 | 0.87 | 0.84 | 0.85 | 0.92 | 0.77 | 0.84 | 0.84 | 0.94 | 0.89 | 0.76 | 0.96 | 0.89 | 0.95 | 0.91 |
| 5.65 | 0.82 | 0.84 | 0.79 | 0.91 | 0.90 | 0.81 | 0.85 | 0.86 | 0.94 | 0.87 | 0.84 | 0.94 | 0.91 | 0.99 | 0.93 |
| 5.75 | 0.72 | 0.77 | 0.72 | 0.98 | 0.88 | 0.68 | 0.83 | 0.87 | 0.89 | 0.87 | 0.86 | 0.91 | 0.92 | 1.03 | 0.94 |
| 5.85 | 0.67 | 0.78 | 0.73 | 1.02 | 0.87 | 0.78 | 0.86 | 0.95 | 0.91 | 0.71 | 0.86 | 0.89 | 0.90 | 1.07 | 0.97 |
| 5.95 | 0.67 | 0.80 | 0.77 | 1.03 | 0.90 | 0.86 | 0.82 | 0.96 | 0.90 | 0.84 | 0.95 | 0.89 | 0.96 | 1.09 | 0.97 |

At 1210 K:

| r (Å) | K–K | K–Tl | K–Rb | K–P | K–O | Tl–Tl | Tl–Rb | Tl–P | Tl–O | Rb–Rb | Rb–P | Rb–O | P–P | P–O | O–O |
| --- | --- | --- | --- | --- | --- | --- | --- | --- | --- | --- | --- | --- | --- | --- | --- |
| 1.35 | 0 | 0 | 0 | 0 | 0 | 0 | 0 | 0 | 0 | 0 | 0 | 0 | 0 | 0.45 | 0 |
| 1.45 | 0 | 0 | 0 | 0 | 0 | 0 | 0 | 0 | 0 | 0 | 0 | 0 | 0 | 15.50 | 0 |
| 1.55 | 0 | 0 | 0 | 0 | 0 | 0 | 0 | 0 | 0 | 0 | 0 | 0 | 0 | 17.44 | 0 |
| 1.65 | 0 | 0 | 0 | 0 | 0 | 0 | 0 | 0 | 0 | 0 | 0 | 0 | 0 | 10.15 | 0 |
| 1.75 | 0 | 0 | 0 | 0 | 0 | 0 | 0 | 0 | 0 | 0 | 0 | 0 | 0 | 3.03 | 0 |
| 1.85 | 0 | 0 | 0 | 0 | 0 | 0 | 0 | 0 | 0 | 0 | 0 | 0 | 0 | 0.51 | 0 |
| 1.95 | 0 | 0 | 0 | 0 | 0 | 0 | 0 | 0 | 0 | 0 | 0 | 0 | 0 | 0.06 | 0 |
| 2.05 | 0 | 0 | 0 | 0 | 0 | 0 | 0 | 0 | 0.03 | 0 | 0 | 0 | 0 | 0.01 | 0 |
| 2.15 | 0 | 0 | 0 | 0 | 0.04 | 0 | 0 | 0 | 0.17 | 0 | 0 | 0 | 0 | 0 | 0.07 |
| 2.25 | 0 | 0 | 0 | 0 | 0.26 | 0 | 0 | 0 | 0.53 | 0 | 0 | 0.03 | 0.09 | 0 | 0.48 |
| 2.35 | 0 | 0 | 0 | 0 | 0.82 | 0 | 0 | 0 | 1.09 | 0 | 0 | 0.14 | 0.65 | 0 | 1.94 |
| 2.45 | 0 | 0 | 0 | 0 | 1.51 | 0 | 0 | 0 | 1.58 | 0 | 0 | 0.51 | 0.59 | 0 | 4.66 |
| 2.55 | 0 | 0 | 0 | 0 | 1.99 | 0 | 0 | 0 | 1.61 | 0 | 0 | 1.03 | 0.17 | 0.01 | 5.70 |
| 2.65 | 0 | 0 | 0 | 0 | 2.26 | 0 | 0 | 0 | 1.73 | 0 | 0 | 1.69 | 0.21 | 0.02 | 3.66 |
| 2.75 | 0 | 0 | 0 | 0.02 | 2.19 | 0 | 0 | 0.03 | 1.57 | 0 | 0 | 1.89 | 1.18 | 0.06 | 1.25 |
| 2.85 | 0.03 | 0.01 | 0.02 | 0.08 | 1.94 | 0.05 | 0 | 0.11 | 1.46 | 0 | 0.01 | 2.00 | 3.51 | 0.13 | 0.44 |
| 2.95 | 0.10 | 0.05 | 0.01 | 0.25 | 1.71 | 0.10 | 0.01 | 0.27 | 1.36 | 0.02 | 0.07 | 1.84 | 5.30 | 0.26 | 0.36 |
| 3.05 | 0.19 | 0.10 | 0.12 | 0.63 | 1.48 | 0.15 | 0.03 | 0.62 | 1.22 | 0.04 | 0.19 | 1.67 | 4.27 | 0.48 | 0.41 |
| 3.15 | 0.32 | 0.10 | 0.11 | 1.04 | 1.29 | 0.31 | 0.14 | 0.87 | 1.15 | 0.10 | 0.43 | 1.61 | 2.22 | 0.74 | 0.47 |
| 3.25 | 0.35 | 0.41 | 0.18 | 1.51 | 1.20 | 0.45 | 0.24 | 1.36 | 1.10 | 0.18 | 0.78 | 1.37 | 0.60 | 0.93 | 0.52 |
| 3.35 | 0.62 | 0.49 | 0.37 | 2.06 | 1.13 | 0.67 | 0.51 | 1.63 | 1.01 | 0.22 | 1.23 | 1.23 | 0.09 | 1.15 | 0.55 |
| 3.45 | 0.50 | 0.62 | 0.39 | 2.39 | 1.05 | 1.00 | 0.50 | 2.03 | 1.00 | 0.34 | 1.62 | 1.15 | 0.02 | 1.21 | 0.59 |
| 3.55 | 0.75 | 0.81 | 0.60 | 2.55 | 0.98 | 0.95 | 0.77 | 2.26 | 1.00 | 0.50 | 2.10 | 1.03 | 0.01 | 1.21 | 0.60 |
| 3.65 | 1.01 | 0.93 | 0.72 | 2.79 | 0.97 | 1.06 | 0.95 | 2.44 | 0.97 | 0.54 | 2.34 | 0.98 | 0.01 | 1.13 | 0.62 |
| 3.75 | 1.27 | 1.16 | 0.80 | 2.73 | 0.95 | 1.10 | 1.02 | 2.48 | 0.97 | 0.65 | 2.57 | 0.95 | 0.05 | 1.13 | 0.62 |
| 3.85 | 1.11 | 1.19 | 1.07 | 2.71 | 0.93 | 1.20 | 1.12 | 2.26 | 0.97 | 0.80 | 2.57 | 0.89 | 0.08 | 1.26 | 0.65 |
| 3.95 | 1.42 | 1.30 | 1.15 | 2.43 | 0.96 | 1.15 | 1.36 | 2.00 | 0.98 | 0.82 | 2.68 | 0.93 | 0.13 | 1.40 | 0.67 |
| 4.05 | 1.15 | 1.44 | 1.27 | 2.21 | 1.00 | 1.29 | 1.51 | 1.69 | 0.98 | 0.98 | 2.45 | 0.96 | 0.20 | 1.27 | 0.70 |
| 4.15 | 1.34 | 1.25 | 1.29 | 1.69 | 1.03 | 1.20 | 1.38 | 1.52 | 1.01 | 1.00 | 2.11 | 0.97 | 0.26 | 0.94 | 0.74 |
| 4.25 | 1.52 | 1.44 | 1.41 | 1.52 | 1.03 | 1.32 | 1.43 | 1.39 | 1.05 | 1.26 | 1.91 | 0.99 | 0.35 | 0.62 | 0.80 |
| 4.35 | 1.32 | 1.34 | 1.29 | 1.24 | 1.06 | 1.34 | 1.43 | 1.28 | 1.03 | 1.09 | 1.52 | 1.01 | 0.43 | 0.52 | 0.90 |
| 4.45 | 1.44 | 1.40 | 1.36 | 1.04 | 1.13 | 1.27 | 1.37 | 1.11 | 1.13 | 1.40 | 1.36 | 1.03 | 0.48 | 0.51 | 1.01 |
| 4.55 | 1.30 | 1.24 | 1.43 | 0.95 | 1.16 | 1.23 | 1.48 | 1.05 | 1.18 | 1.10 | 1.18 | 1.08 | 0.53 | 0.53 | 1.13 |
| 4.65 | 1.36 | 1.37 | 1.26 | 0.88 | 1.25 | 1.23 | 1.48 | 0.96 | 1.19 | 1.18 | 0.99 | 1.13 | 0.58 | 0.58 | 1.22 |
| 4.75 | 1.16 | 1.25 | 1.16 | 0.84 | 1.36 | 1.20 | 1.33 | 0.92 | 1.26 | 1.15 | 0.91 | 1.22 | 0.68 | 0.61 | 1.22 |
| 4.85 | 1.39 | 1.22 | 1.25 | 0.77 | 1.37 | 1.10 | 1.32 | 0.88 | 1.32 | 1.27 | 0.84 | 1.25 | 0.75 | 0.65 | 1.16 |
| 4.95 | 1.21 | 1.07 | 1.22 | 0.76 | 1.36 | 1.16 | 1.22 | 0.82 | 1.25 | 1.27 | 0.83 | 1.34 | 0.76 | 0.68 | 1.01 |
| 5.05 | 1.29 | 1.10 | 1.00 | 0.81 | 1.30 | 1.13 | 1.20 | 0.87 | 1.17 | 1.17 | 0.78 | 1.31 | 0.76 | 0.72 | 0.91 |
| 5.15 | 1.15 | 1.01 | 1.12 | 0.77 | 1.19 | 0.93 | 1.14 | 0.83 | 1.13 | 1.17 | 0.81 | 1.30 | 0.78 | 0.75 | 0.82 |
| 5.25 | 0.94 | 0.92 | 0.98 | 0.76 | 1.09 | 0.87 | 1.05 | 0.86 | 1.07 | 1.00 | 0.78 | 1.22 | 0.84 | 0.78 | 0.81 |
| 5.35 | 1.02 | 0.91 | 1.03 | 0.78 | 1.00 | 0.90 | 1.08 | 0.87 | 1.03 | 1.00 | 0.80 | 1.14 | 0.82 | 0.82 | 0.81 |
| 5.45 | 0.93 | 0.84 | 0.93 | 0.83 | 0.96 | 0.83 | 1.01 | 0.91 | 1.01 | 1.06 | 0.78 | 1.04 | 0.91 | 0.87 | 0.85 |
| 5.55 | 0.90 | 0.85 | 0.89 | 0.82 | 0.89 | 0.85 | 1.03 | 0.90 | 0.95 | 0.95 | 0.79 | 0.99 | 0.91 | 0.91 | 0.86 |
| 5.65 | 0.89 | 0.88 | 0.87 | 0.89 | 0.88 | 0.78 | 0.90 | 0.92 | 0.93 | 0.84 | 0.84 | 0.95 | 0.85 | 0.98 | 0.89 |
| 5.75 | 0.93 | 0.83 | 0.87 | 0.93 | 0.88 | 0.73 | 0.82 | 0.99 | 0.94 | 0.81 | 0.93 | 0.93 | 0.81 | 1.00 | 0.91 |
| 5.85 | 0.78 | 0.86 | 0.82 | 0.93 | 0.85 | 0.71 | 0.89 | 1.02 | 0.95 | 0.86 | 0.92 | 0.89 | 0.88 | 1.04 | 0.94 |
| 5.95 | 0.87 | 0.93 | 0.91 | 1.01 | 0.88 | 0.93 | 0.77 | 1.05 | 0.90 | 0.82 | 0.97 | 0.90 | 0.89 | 1.07 | 0.95 |

At 1360 K:

| r (Å) | K–K | K–Tl | K–Rb | K–P | K–O | Tl–Tl | Tl–Rb | Tl–P | Tl–O | Rb–Rb | Rb–P | Rb–O | P–P | P–O | O–O |
| --- | --- | --- | --- | --- | --- | --- | --- | --- | --- | --- | --- | --- | --- | --- | --- |
| 1.35 | 0 | 0 | 0 | 0 | 0 | 0 | 0 | 0 | 0 | 0 | 0 | 0 | 0 | 0.60 | 0 |
| 1.45 | 0 | 0 | 0 | 0 | 0 | 0 | 0 | 0 | 0 | 0 | 0 | 0 | 0 | 15.31 | 0 |
| 1.55 | 0 | 0 | 0 | 0 | 0 | 0 | 0 | 0 | 0 | 0 | 0 | 0 | 0 | 17.65 | 0 |
| 1.65 | 0 | 0 | 0 | 0 | 0 | 0 | 0 | 0 | 0 | 0 | 0 | 0 | 0 | 9.62 | 0 |
| 1.75 | 0 | 0 | 0 | 0 | 0 | 0 | 0 | 0 | 0 | 0 | 0 | 0 | 0 | 3.04 | 0 |
| 1.85 | 0 | 0 | 0 | 0 | 0 | 0 | 0 | 0 | 0 | 0 | 0 | 0 | 0 | 0.60 | 0 |
| 1.95 | 0 | 0 | 0 | 0 | 0 | 0 | 0 | 0 | 0 | 0 | 0 | 0 | 0 | 0.11 | 0 |
| 2.05 | 0 | 0 | 0 | 0 | 0.01 | 0 | 0 | 0 | 0.03 | 0 | 0 | 0 | 0 | 0.02 | 0 |
| 2.15 | 0 | 0 | 0 | 0 | 0.05 | 0 | 0 | 0 | 0.20 | 0 | 0 | 0 | 0.01 | 0.01 | 0.06 |
| 2.25 | 0 | 0 | 0 | 0 | 0.31 | 0 | 0 | 0 | 0.64 | 0 | 0 | 0.03 | 0.03 | 0 | 0.51 |
| 2.35 | 0 | 0 | 0 | 0 | 0.79 | 0 | 0 | 0 | 1.09 | 0 | 0 | 0.18 | 0.23 | 0 | 2.05 |
| 2.45 | 0 | 0 | 0 | 0 | 1.41 | 0 | 0 | 0 | 1.51 | 0 | 0 | 0.57 | 0.24 | 0 | 4.60 |
| 2.55 | 0 | 0 | 0 | 0 | 1.97 | 0 | 0 | 0 | 1.61 | 0 | 0 | 1.10 | 0.09 | 0.01 | 5.56 |
| 2.65 | 0 | 0.01 | 0 | 0 | 2.18 | 0 | 0 | 0 | 1.63 | 0 | 0 | 1.56 | 0.27 | 0.03 | 3.57 |
| 2.75 | 0.03 | 0 | 0.02 | 0.03 | 2.16 | 0.02 | 0 | 0.02 | 1.52 | 0.02 | 0 | 1.82 | 1.44 | 0.07 | 1.37 |
| 2.85 | 0.05 | 0.01 | 0.02 | 0.09 | 1.88 | 0.06 | 0.01 | 0.11 | 1.42 | 0 | 0.02 | 1.90 | 3.63 | 0.17 | 0.50 |
| 2.95 | 0.10 | 0.06 | 0.06 | 0.29 | 1.64 | 0.12 | 0.01 | 0.28 | 1.30 | 0 | 0.08 | 1.82 | 5.25 | 0.31 | 0.38 |
| 3.05 | 0.15 | 0.16 | 0.14 | 0.66 | 1.41 | 0.30 | 0.05 | 0.62 | 1.23 | 0.06 | 0.22 | 1.64 | 4.55 | 0.50 | 0.42 |
| 3.15 | 0.30 | 0.25 | 0.14 | 0.97 | 1.31 | 0.32 | 0.14 | 0.96 | 1.20 | 0.06 | 0.47 | 1.51 | 2.25 | 0.71 | 0.47 |
| 3.25 | 0.35 | 0.36 | 0.25 | 1.55 | 1.20 | 0.80 | 0.26 | 1.38 | 1.05 | 0.13 | 0.85 | 1.33 | 0.76 | 0.93 | 0.51 |
| 3.35 | 0.53 | 0.62 | 0.49 | 1.88 | 1.05 | 1.10 | 0.41 | 1.63 | 1.06 | 0.34 | 1.17 | 1.26 | 0.17 | 1.09 | 0.53 |
| 3.45 | 0.69 | 0.66 | 0.44 | 2.17 | 1.02 | 1.23 | 0.60 | 2.06 | 1.01 | 0.38 | 1.64 | 1.13 | 0.03 | 1.17 | 0.57 |
| 3.55 | 0.77 | 0.81 | 0.75 | 2.43 | 0.99 | 1.00 | 0.71 | 2.12 | 0.95 | 0.50 | 2.02 | 1.04 | 0.03 | 1.17 | 0.59 |
| 3.65 | 0.89 | 0.91 | 0.69 | 2.71 | 0.92 | 1.39 | 0.85 | 2.33 | 0.96 | 0.74 | 2.42 | 1.00 | 0.03 | 1.17 | 0.61 |
| 3.75 | 1.06 | 1.15 | 0.89 | 2.71 | 0.94 | 1.49 | 1.07 | 2.21 | 0.93 | 0.92 | 2.45 | 0.96 | 0.06 | 1.20 | 0.62 |
| 3.85 | 1.01 | 1.30 | 1.01 | 2.52 | 0.97 | 1.69 | 1.09 | 2.16 | 0.98 | 0.99 | 2.47 | 0.95 | 0.10 | 1.33 | 0.65 |
| 3.95 | 1.41 | 1.21 | 1.18 | 2.32 | 0.99 | 1.34 | 1.16 | 1.98 | 1.01 | 1.13 | 2.45 | 0.92 | 0.17 | 1.44 | 0.66 |
| 4.05 | 1.20 | 1.26 | 1.28 | 2.10 | 1.02 | 1.47 | 1.31 | 1.76 | 1.00 | 1.24 | 2.27 | 0.94 | 0.20 | 1.31 | 0.70 |
| 4.15 | 1.24 | 1.34 | 1.32 | 1.74 | 1.04 | 1.49 | 1.36 | 1.53 | 1.00 | 1.10 | 2.04 | 0.96 | 0.29 | 0.98 | 0.76 |
| 4.25 | 1.23 | 1.40 | 1.38 | 1.41 | 1.03 | 1.37 | 1.36 | 1.39 | 1.05 | 1.31 | 1.80 | 0.99 | 0.34 | 0.66 | 0.82 |
| 4.35 | 1.42 | 1.36 | 1.38 | 1.32 | 1.05 | 1.39 | 1.49 | 1.15 | 1.09 | 1.29 | 1.53 | 1.00 | 0.45 | 0.52 | 0.92 |
| 4.45 | 1.27 | 1.22 | 1.46 | 1.19 | 1.14 | 1.49 | 1.33 | 1.13 | 1.10 | 1.18 | 1.33 | 1.04 | 0.53 | 0.50 | 1.01 |
| 4.55 | 1.29 | 1.30 | 1.27 | 1.01 | 1.20 | 1.29 | 1.22 | 1.08 | 1.20 | 1.39 | 1.20 | 1.05 | 0.57 | 0.52 | 1.13 |
| 4.65 | 1.01 | 1.23 | 1.36 | 0.96 | 1.23 | 1.28 | 1.34 | 0.99 | 1.23 | 1.29 | 1.07 | 1.16 | 0.65 | 0.57 | 1.20 |
| 4.75 | 1.15 | 1.07 | 1.25 | 0.91 | 1.35 | 1.09 | 1.28 | 0.92 | 1.20 | 1.20 | 1.00 | 1.18 | 0.70 | 0.60 | 1.23 |
| 4.85 | 1.18 | 1.12 | 1.18 | 0.83 | 1.35 | 1.33 | 1.30 | 0.88 | 1.21 | 1.11 | 0.90 | 1.28 | 0.74 | 0.63 | 1.17 |
| 4.95 | 1.15 | 1.08 | 1.16 | 0.86 | 1.33 | 1.18 | 1.01 | 0.89 | 1.23 | 1.10 | 0.83 | 1.34 | 0.77 | 0.67 | 1.04 |
| 5.05 | 0.94 | 1.00 | 1.29 | 0.82 | 1.29 | 1.18 | 1.03 | 0.80 | 1.18 | 1.13 | 0.81 | 1.28 | 0.77 | 0.72 | 0.92 |
| 5.15 | 0.87 | 0.97 | 1.11 | 0.81 | 1.19 | 0.93 | 0.93 | 0.89 | 1.12 | 1.09 | 0.79 | 1.25 | 0.79 | 0.74 | 0.85 |
| 5.25 | 0.97 | 0.92 | 1.12 | 0.83 | 1.12 | 1.12 | 1.00 | 0.84 | 1.05 | 1.29 | 0.83 | 1.20 | 0.81 | 0.78 | 0.81 |
| 5.35 | 0.77 | 0.98 | 0.99 | 0.82 | 1.06 | 0.97 | 0.93 | 0.84 | 1.04 | 1.06 | 0.82 | 1.12 | 0.82 | 0.82 | 0.81 |
| 5.45 | 0.69 | 0.90 | 1.01 | 0.87 | 0.97 | 0.95 | 0.92 | 0.85 | 0.98 | 0.95 | 0.82 | 1.04 | 0.85 | 0.87 | 0.84 |
| 5.55 | 0.77 | 0.89 | 0.99 | 0.87 | 0.91 | 0.92 | 0.85 | 0.91 | 0.96 | 0.86 | 0.77 | 1.02 | 0.84 | 0.91 | 0.85 |
| 5.65 | 0.72 | 0.90 | 0.95 | 0.88 | 0.93 | 0.90 | 0.94 | 0.93 | 0.96 | 0.88 | 0.88 | 0.95 | 0.80 | 0.96 | 0.87 |
| 5.75 | 0.78 | 0.87 | 0.84 | 0.89 | 0.90 | 0.88 | 0.75 | 0.95 | 0.95 | 0.88 | 0.90 | 0.93 | 0.78 | 0.99 | 0.89 |
| 5.85 | 0.79 | 0.93 | 0.87 | 1.02 | 0.89 | 0.86 | 0.84 | 0.99 | 0.96 | 0.85 | 0.93 | 0.91 | 0.82 | 1.03 | 0.93 |
| 5.95 | 0.77 | 0.90 | 0.94 | 1.00 | 0.87 | 0.86 | 0.82 | 1.00 | 0.94 | 0.81 | 0.94 | 0.91 | 0.87 | 1.06 | 0.92 |

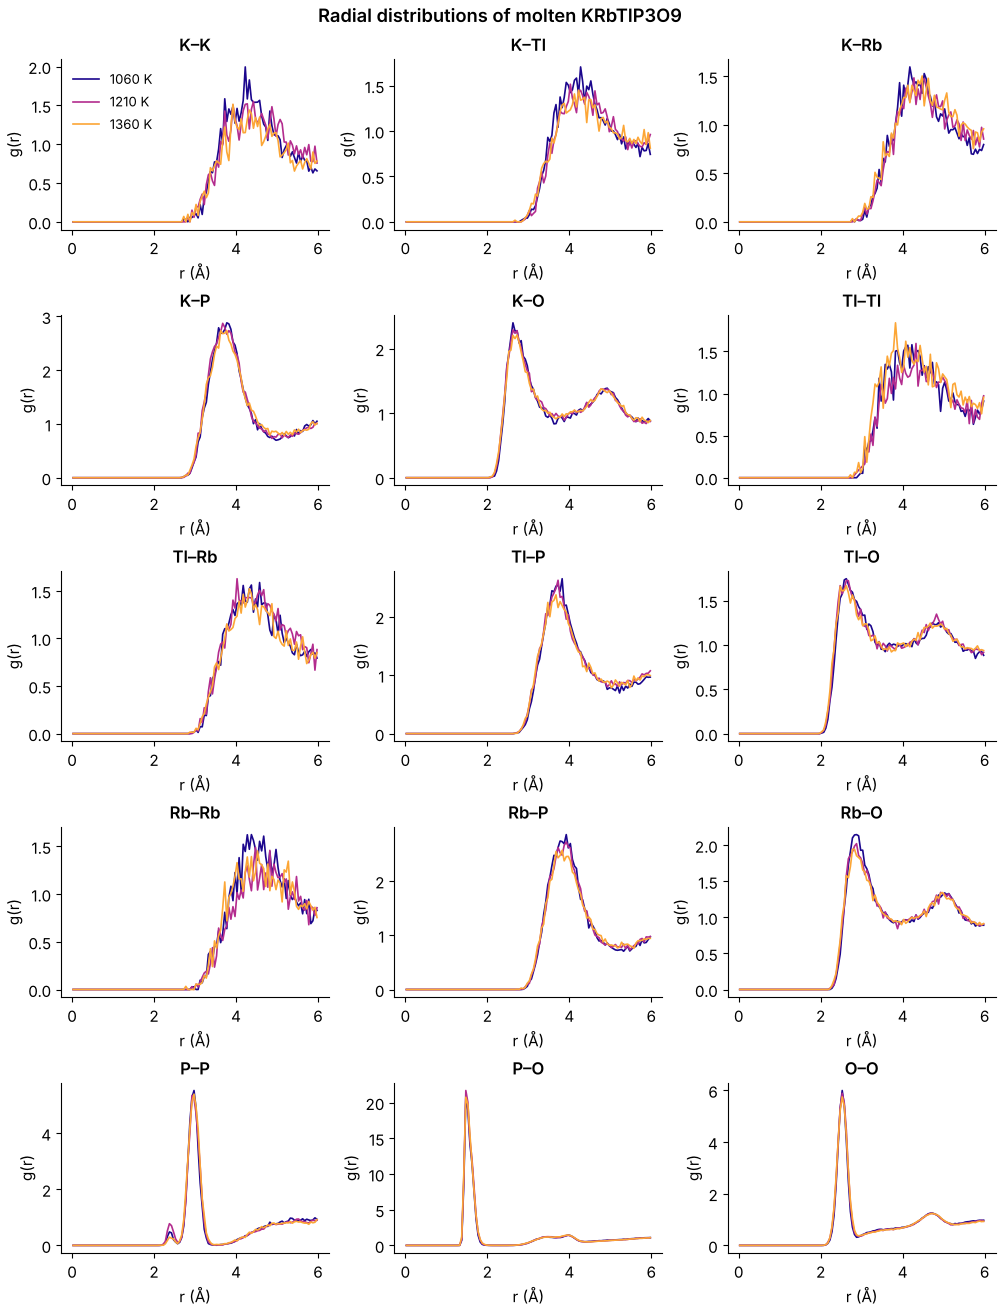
The radial distribution of each pair of elements in molten KRbTlP3O9, at 1060, 1210 and 1360 K.

The number of neighbours is the integral of 4πr²ρ g(r) out to the minimum after the first peak, on the finer steps. A peak under 0.8 doesn't count, and a pair is left out unless g(r), smoothed, then falls to under 1 and under 0.6 of the peak within the range gathered.

| T (K) | Pair | Peak (Å) | Height | Minimum (Å) | Of the second round the first | Of the first round the second |
| --- | --- | --- | --- | --- | --- | --- |
| 1360 | K–K | 3.93 | 1.5 | 5.45 | 1.75 | 1.75 |
| 1060 | K–Tl | 4.28 | 1.7 | 5.80 | 2.46 | 2.46 |
| 1060 | K–Rb | 4.17 | 1.6 | 5.80 | 2.32 | 2.32 |
| 1060 | K–P | 3.78 | 2.9 | 5.05 | 6.34 | 2.11 |
| 1210 | K–P | 3.68 | 2.9 | 4.95 | 5.77 | 1.92 |
| 1360 | K–P | 3.62 | 2.7 | 5.20 | 6.38 | 2.13 |
| 1060 | K–O | 2.62 | 2.4 | 3.70 | 6.66 | 0.74 |
| 1210 | K–O | 2.62 | 2.3 | 3.90 | 7.28 | 0.81 |
| 1360 | K–O | 2.73 | 2.2 | 3.70 | 6.18 | 0.69 |
| 1060 | Tl–Tl | 4.23 | 1.6 | 5.75 | 2.39 | 2.39 |
| 1210 | Tl–Tl | 4.33 | 1.6 | 5.85 | 2.22 | 2.22 |
| 1360 | Tl–Tl | 3.83 | 1.8 | 5.85 | 2.54 | 2.54 |
| 1060 | Tl–Rb | 4.38 | 1.6 | 5.65 | 2.24 | 2.24 |
| 1210 | Tl–Rb | 4.03 | 1.6 | 5.85 | 2.43 | 2.43 |
| 1360 | Tl–Rb | 4.33 | 1.5 | 5.80 | 2.19 | 2.19 |
| 1060 | Tl–P | 3.83 | 2.6 | 5.25 | 6.51 | 2.17 |
| 1210 | Tl–P | 3.73 | 2.6 | 5.20 | 5.93 | 1.98 |
| 1360 | Tl–P | 3.68 | 2.4 | 5.05 | 5.49 | 1.83 |
| 1060 | Tl–O | 2.62 | 1.7 | 3.60 | 5.56 | 0.62 |
| 1210 | Tl–O | 2.62 | 1.7 | 3.80 | 6.09 | 0.68 |
| 1360 | Tl–O | 2.62 | 1.7 | 3.75 | 5.80 | 0.64 |
| 1060 | Rb–P | 3.93 | 2.9 | 5.25 | 6.94 | 2.31 |
| 1210 | Rb–P | 3.93 | 2.7 | 5.50 | 7.04 | 2.35 |
| 1360 | Rb–P | 3.83 | 2.6 | 5.20 | 6.20 | 2.07 |
| 1060 | Rb–O | 2.88 | 2.1 | 3.95 | 7.80 | 0.87 |
| 1210 | Rb–O | 2.88 | 2.0 | 3.90 | 6.83 | 0.76 |
| 1360 | Rb–O | 2.78 | 1.9 | 4.00 | 7.30 | 0.81 |
| 1060 | P–P | 2.98 | 5.5 | 3.55 | 1.94 | 1.94 |
| 1210 | P–P | 2.93 | 5.3 | 3.60 | 1.90 | 1.90 |
| 1360 | P–P | 2.98 | 5.4 | 3.55 | 1.95 | 1.95 |
| 1060 | P–O | 1.48 | 20.7 | 2.30 | 4.00 | 1.33 |
| 1210 | P–O | 1.48 | 21.7 | 2.30 | 4.00 | 1.33 |
| 1360 | P–O | 1.48 | 20.8 | 2.40 | 3.99 | 1.33 |
| 1060 | O–O | 2.53 | 6.0 | 2.95 | 4.19 | 4.19 |
| 1210 | O–O | 2.53 | 5.9 | 3.00 | 4.21 | 4.21 |
| 1360 | O–O | 2.53 | 5.7 | 3.00 | 4.24 | 4.24 |

## Diffusion

The mean squared displacement of K, in Å²:

| Time (ps) | 1060 K | 1210 K | 1360 K |
| --- | --- | --- | --- |
| 0.1 | 0.47 | 0.55 | 0.61 |
| 0.2 | 0.97 | 1.21 | 1.37 |
| 0.3 | 1.27 | 1.65 | 1.89 |
| 0.4 | 1.50 | 2.00 | 2.32 |
| 0.7 | 2.07 | 2.96 | 3.42 |
| 1.2 | 2.84 | 4.33 | 5.03 |
| 1.9 | 3.74 | 6.02 | 7.15 |
| 3.1 | 5.22 | 8.76 | 10.66 |
| 5.0 | 7.38 | 12.99 | 16.08 |
| 7.5 | 9.88 | 18.36 | 23.09 |
| 10.0 | 12.10 | 24.26 | 30.31 |
| 12.5 | 14.21 | 29.81 | 36.38 |
| 15.0 | 16.29 | 35.51 | 43.46 |
| 17.5 | 18.09 | 42.23 | 50.17 |
| 20.0 | 19.92 | 47.34 | 56.69 |

The mean squared displacement of Tl, in Å²:

| Time (ps) | 1060 K | 1210 K | 1360 K |
| --- | --- | --- | --- |
| 0.1 | 0.12 | 0.14 | 0.15 |
| 0.2 | 0.41 | 0.49 | 0.53 |
| 0.3 | 0.76 | 0.94 | 1.00 |
| 0.4 | 1.11 | 1.40 | 1.49 |
| 0.7 | 1.91 | 2.65 | 2.78 |
| 1.2 | 2.75 | 4.17 | 4.41 |
| 1.9 | 3.69 | 5.90 | 6.28 |
| 3.1 | 5.27 | 8.72 | 9.16 |
| 5.0 | 7.64 | 12.92 | 13.68 |
| 7.5 | 10.67 | 18.20 | 20.29 |
| 10.0 | 13.48 | 24.23 | 26.82 |
| 12.5 | 16.56 | 29.90 | 33.11 |
| 15.0 | 18.79 | 34.95 | 39.20 |
| 17.5 | 21.52 | 40.15 | 46.75 |
| 20.0 | 23.88 | 45.14 | 51.89 |

The mean squared displacement of Rb, in Å²:

| Time (ps) | 1060 K | 1210 K | 1360 K |
| --- | --- | --- | --- |
| 0.1 | 0.26 | 0.31 | 0.33 |
| 0.2 | 0.72 | 0.89 | 0.97 |
| 0.3 | 1.09 | 1.42 | 1.55 |
| 0.4 | 1.34 | 1.84 | 2.03 |
| 0.7 | 1.86 | 2.82 | 3.15 |
| 1.2 | 2.53 | 4.26 | 4.74 |
| 1.9 | 3.37 | 6.15 | 6.86 |
| 3.1 | 4.74 | 9.25 | 10.25 |
| 5.0 | 6.79 | 14.22 | 15.07 |
| 7.5 | 9.48 | 20.51 | 21.06 |
| 10.0 | 12.10 | 26.90 | 26.69 |
| 12.5 | 14.81 | 33.67 | 32.09 |
| 15.0 | 17.72 | 39.97 | 38.33 |
| 17.5 | 20.07 | 45.61 | 43.84 |
| 20.0 | 22.41 | 52.27 | 50.14 |

The mean squared displacement of P, in Å²:

| Time (ps) | 1060 K | 1210 K | 1360 K |
| --- | --- | --- | --- |
| 0.1 | 0.16 | 0.19 | 0.21 |
| 0.2 | 0.37 | 0.46 | 0.50 |
| 0.3 | 0.55 | 0.72 | 0.78 |
| 0.4 | 0.69 | 0.93 | 1.02 |
| 0.7 | 1.00 | 1.45 | 1.56 |
| 1.2 | 1.34 | 2.09 | 2.21 |
| 1.9 | 1.69 | 2.75 | 2.88 |
| 3.1 | 2.20 | 3.71 | 3.82 |
| 5.0 | 2.82 | 5.09 | 4.95 |
| 7.5 | 3.44 | 6.61 | 6.28 |
| 10.0 | 3.91 | 8.23 | 7.48 |
| 12.5 | 4.44 | 9.41 | 8.35 |
| 15.0 | 4.88 | 10.69 | 9.04 |
| 17.5 | 5.50 | 12.05 | 9.78 |
| 20.0 | 5.81 | 13.41 | 10.66 |

The mean squared displacement of O, in Å²:

| Time (ps) | 1060 K | 1210 K | 1360 K |
| --- | --- | --- | --- |
| 0.1 | 0.36 | 0.43 | 0.48 |
| 0.2 | 0.76 | 0.94 | 1.04 |
| 0.3 | 1.07 | 1.35 | 1.50 |
| 0.4 | 1.30 | 1.70 | 1.87 |
| 0.7 | 1.82 | 2.51 | 2.72 |
| 1.2 | 2.40 | 3.49 | 3.75 |
| 1.9 | 2.99 | 4.51 | 4.80 |
| 3.1 | 3.82 | 5.95 | 6.21 |
| 5.0 | 4.79 | 7.88 | 7.84 |
| 7.5 | 5.76 | 9.86 | 9.58 |
| 10.0 | 6.44 | 11.87 | 11.13 |
| 12.5 | 7.21 | 13.34 | 12.18 |
| 15.0 | 7.82 | 14.92 | 12.99 |
| 17.5 | 8.67 | 16.35 | 13.79 |
| 20.0 | 9.09 | 17.92 | 14.72 |

D is a sixth of the slope between a tenth and four tenths of the run, with an error from resampling the atoms. The table has it in 10⁻⁵ cm²/s, which is a tenth of an Å²/ps.

| Element | 1060 K | 1210 K | 1360 K |
| --- | --- | --- | --- |
| K | 1.39 ± 0.19 | 3.86 ± 0.53 | 4.50 ± 0.64 |
| Tl | 1.80 ± 0.23 | 3.60 ± 0.37 | 4.28 ± 0.45 |
| Rb | 1.75 ± 0.24 | 4.22 ± 0.53 | 3.87 ± 0.42 |
| P | 0.33 ± 0.03 | 0.91 ± 0.05 | 0.61 ± 0.05 |
| O | 0.48 ± 0.03 | 1.10 ± 0.04 | 0.74 ± 0.04 |

## Ionic conductivity

If the ions moved independently with their nominal charges, σ would be Σ N q² D / (V kT), which is 16.02 S/cm when q is in e, D in Å²/ps, V in Å³ and kT in eV. At 1060 K that is 16.02 × (32 × 1² × 0.1386 + 32 × 1² × 0.1803 + 32 × 1² × 0.1753 + 96 × 5² × 0.0335 + 288 × 2² × 0.0479)/(9611 × 0.0913) = 2.76 S/cm. Ions that are bound in a complex move together and carry less. So the second value uses the growth of the squared total dipole, Σ q r, between 1 and 3 ps, in the place of 6 t Σ N q² D. Its error is from five blocks.

| T (K) | Independent (S/cm) | Dipole's growth over 6 t V (e²/Å ps) | Together (S/cm) |
| --- | --- | --- | --- |
| 1060 | 2.76 ± 0.13 | 3.32e-3 ± 6.91e-4 | 0.58 ± 0.12 |
| 1210 | 5.69 ± 0.20 | 6.20e-3 ± 5.49e-4 | 0.95 ± 0.08 |
| 1360 | 3.61 ± 0.17 | 5.94e-3 ± 8.47e-4 | 0.81 ± 0.12 |

## Viscosity

The viscosity is V/kT times the integral of a shear stress's correlation with itself. Five independent shear stresses were followed, each in two halves of the run, and the error is the standard error of those ten. The table has the integral in mPa s against its upper limit.

| Limit (ps) | 1060 K | 1210 K | 1360 K |
| --- | --- | --- | --- |
| 0.2 | 1.27 ± 0.10 | 1.41 ± 0.23 | 1.11 ± 0.11 |
| 0.4 | 1.81 ± 0.16 | 2.16 ± 0.45 | 1.54 ± 0.21 |
| 0.6 | 2.14 ± 0.24 | 2.73 ± 0.67 | 1.85 ± 0.35 |
| 0.8 | 2.44 ± 0.32 | 3.25 ± 0.91 | 2.13 ± 0.45 |
| 1.0 | 2.72 ± 0.36 | 3.77 ± 1.11 | 2.34 ± 0.55 |
| 1.2 | 2.97 ± 0.40 | 4.23 ± 1.32 | 2.55 ± 0.63 |
| 1.4 | 3.30 ± 0.47 | 4.69 ± 1.55 | 2.73 ± 0.72 |
| 1.6 | 3.64 ± 0.51 | 5.16 ± 1.76 | 2.94 ± 0.81 |
| 1.8 | 3.90 ± 0.53 | 5.53 ± 1.95 | 3.11 ± 0.88 |
| 2.0 | 4.11 ± 0.57 | 5.89 ± 2.13 | 3.24 ± 0.95 |
| 2.2 | 4.33 ± 0.63 | 6.25 ± 2.32 | 3.38 ± 1.00 |
| 2.4 | 4.50 ± 0.66 | 6.64 ± 2.51 | 3.49 ± 1.05 |
| 2.6 | 4.68 ± 0.70 | 6.94 ± 2.69 | 3.58 ± 1.12 |
| 2.8 | 4.86 ± 0.73 | 7.31 ± 2.87 | 3.64 ± 1.16 |
| 3.0 | 4.91 ± 0.76 | 7.76 ± 3.06 | 3.75 ± 1.20 |
| 3.2 | 4.93 ± 0.77 | 8.14 ± 3.24 | 3.82 ± 1.25 |
| 3.4 | 4.96 ± 0.82 | 8.53 ± 3.44 | 3.93 ± 1.31 |
| 3.6 | 5.05 ± 0.87 | 8.84 ± 3.64 | 4.05 ± 1.37 |
| 3.8 | 5.12 ± 0.91 | 9.19 ± 3.85 | 4.22 ± 1.42 |
| 4.0 | 5.15 ± 0.94 | 9.50 ± 4.09 | 4.27 ± 1.46 |

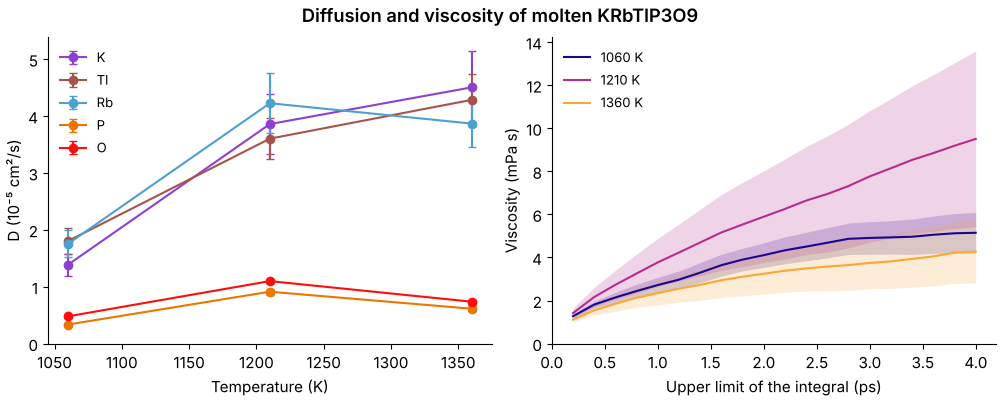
Each element's diffusion coefficient in molten KRbTlP3O9 against temperature (left), and the Green–Kubo integral of its shear stress with its standard error (right). Its noise grows with the limit, so a viscosity is read from the first stretch that rises by under 15%, if there is one, and leaves out any later drift.

Noise grows with the limit, so the value taken is the mean over the first stretch, from 0.6, 1, 1.4 or 2 ps to twice that, in which the integral rises by under 15%. Half that stretch's change is added to its error in quadrature. Failing such a stretch the last is used, and gives only a lower limit if the rise is larger than the error. At 1060 K it is over 4.78 ± 0.92 mPa s, from 2 to 4 ps. At 1210 K it is 7.73 ± 3.57 mPa s, from 2 to 4 ps. At 1360 K it is 3.76 ± 1.31 mPa s, from 2 to 4 ps.
